# The orderings of CaTi2V4O15 on framework F1

The nominal charges in CaTi2V4O15 are Ca +2, Ti +4, V +5 and O -2. This lists ways in which its elements can be arranged on one framework, each relaxed, atoms and cell together. These energies come from a learned interatomic potential, not from DFT, and are for static structures at zero pressure.

Framework F1 was taken from state S1. In its cell of 44 atoms, Ti and V share sites, which gives 495 arrangements. With the shared sites taken as alike it has space group C2/m, and 4 symmetry operations map the cell on itself. Symmetry leaves 255 distinct ones, and all were relaxed.

The mean cell, in Å and degrees: a 3.688, b 7.479, c 21.116, α 98.1, β 90.0, γ 104.3
Its other atoms, in fractional coordinates:
Ca 0.779 0.558 0.896
Ca 0.221 0.441 0.104
O 0.265 0.529 0.598
O 0.069 0.142 0.563
O 0.701 0.402 0.529
O 0.357 0.714 0.856
O 0.076 0.154 0.704
O 0.203 0.406 0.935
O 0.560 0.119 0.927
O 0.881 0.765 0.674
O 0.000 0.999 0.861
O 0.886 0.771 0.555
O 0.906 0.812 0.975
O 0.486 0.975 0.766
O 0.696 0.392 0.672
O 0.672 0.344 0.800
O 0.496 0.995 0.631
O 0.003 0.004 0.141
O 0.802 0.602 0.069
O 0.444 0.886 0.075
O 0.113 0.231 0.324
O 0.925 0.846 0.296
O 0.928 0.855 0.435
O 0.734 0.467 0.400
O 0.645 0.288 0.146
O 0.297 0.595 0.468
O 0.092 0.183 0.027
O 0.115 0.226 0.442
O 0.304 0.607 0.327
O 0.514 0.026 0.234
O 0.504 0.006 0.368
O 0.328 0.655 0.201
The shared sites:
1 0.088 0.176 0.947
2 0.598 0.198 0.733
3 0.162 0.328 0.524
4 0.472 0.942 0.849
5 0.780 0.552 0.622
6 0.975 0.973 0.631
7 0.837 0.672 0.475
8 0.400 0.799 0.268
9 0.915 0.828 0.055
10 0.218 0.445 0.377
11 0.024 0.032 0.369
12 0.530 0.061 0.153

Each line gives the elements on the shared sites in that order, the space group before relaxing if it isn't P1, the number of arrangements that symmetry makes the same as this one, the relaxed volume in Å³/atom, and the energy in meV per atom above the lowest state of CaTi2V4O15 that the search found. These are the 100 lowest of the 255, in no order.

V V Ti V Ti V V V V V Ti Ti, Cm, ×2, 12.80, +21.0
V V V V Ti V Ti Ti V V V Ti, Cm, ×2, 12.80, +37.4
V V V V V Ti Ti Ti V V Ti V, Cm, ×2, 12.83, +7.5
V V Ti V V V Ti V V V Ti Ti, Cm, ×2, 12.82, +14.3
V V Ti Ti V V Ti V V V V Ti, C2/m, ×1, 12.60, +29.4
V V V Ti V Ti Ti Ti V V V V, Cm, ×2, 12.77, +17.3
V Ti Ti V V Ti Ti V V V V V, Cm, ×2, 12.83, +9.9
V Ti V V V Ti V Ti V V Ti V, C2/m, ×1, 12.90, +4.7
V Ti Ti V V V Ti V Ti V V V, Cm, ×2, 12.41, +37.1
V V Ti Ti V Ti V V V Ti V V, Cm, ×2, 12.82, +16.2
V Ti V V V Ti V Ti V Ti V V, Cm, ×2, 12.93, +13.9
V V Ti V Ti V V V V Ti V Ti, Cm, ×2, 12.79, +31.5
V V V V Ti Ti V Ti V Ti V V, Cm, ×2, 12.89, +11.5
V V Ti V Ti V Ti V Ti V V V, Cm, ×2, 12.39, +37.8
V V Ti V V V Ti V V Ti V Ti, Cm, ×2, 12.76, +30.1
Ti V Ti V V V V V V Ti Ti V, Cm, ×2, 12.45, +36.2
V Ti V Ti V Ti V V V V Ti V, Cm, ×2, 12.70, +36.7
V V V Ti Ti Ti V V V V Ti V, Cm, ×2, 12.75, +30.7
V V V Ti Ti V Ti V V V V Ti, Cm, ×2, 12.65, +37.7
V V V Ti V Ti Ti V V V Ti V, Cm, ×2, 12.76, +13.5
V V Ti Ti V Ti V Ti V V V V, Cm, ×2, 12.79, +21.1
V Ti V V V V Ti V V Ti V Ti, Cm, ×2, 12.82, +36.7
V Ti V V V Ti V V V Ti Ti V, Cm, ×2, 12.87, +3.6
V V Ti V V Ti V Ti V Ti V V, Cm, ×2, 12.86, +14.2
V V V V V Ti Ti V V Ti Ti V, Cm, ×2, 12.80, +9.6
V V V V Ti Ti V V V Ti Ti V, C2/m, ×1, 12.84, 0.0
V V V Ti V Ti Ti V V V V Ti, Cm, ×2, 12.69, +25.9
V V Ti Ti V V Ti Ti V V V V, Cm, ×2, 12.66, +22.6
V V V Ti Ti V Ti V V V Ti V, Cm, ×2, 12.80, +24.2
V V Ti V Ti V V Ti V V Ti V, Cm, ×2, 12.81, +17.2
V V V V V Ti V V Ti Ti Ti V, Cm, ×2, 12.38, +32.9
Ti V V V V Ti V Ti V Ti V V, Cm, ×2, 12.61, +36.4
V V V V V Ti Ti V V V Ti Ti, Cm, ×2, 12.77, +13.3
V V V V Ti Ti V V V Ti V Ti, Cm, ×2, 12.84, +22.4
V V V V Ti V Ti V V Ti Ti V, Cm, ×2, 12.85, +11.9
V V Ti V Ti V V Ti V Ti V V, Cm, ×2, 12.84, +21.9
V V V V V Ti Ti V V Ti V Ti, Cm, ×2, 12.79, +28.8
V Ti V V V Ti V V V Ti V Ti, Cm, ×2, 12.85, +24.4
V V V Ti V Ti V V Ti V Ti V, Cm, ×2, 12.59, +29.9
V V V Ti Ti V Ti Ti V V V V, Cm, ×2, 12.74, +29.2
V V Ti Ti V Ti V V V V V Ti, Cm, ×2, 12.77, +25.9
V Ti Ti V Ti V Ti V V V V V, Cm, ×2, 12.81, +20.5
V V V V V Ti Ti Ti V V V Ti, Cm, ×2, 12.72, +32.9
V V Ti V V V Ti V V Ti Ti V, Cm, ×2, 12.79, +8.9
V V Ti V Ti V V V V Ti Ti V, Cm, ×2, 12.79, +11.2
V V V V V Ti V Ti Ti V Ti V, Cm, ×2, 12.45, +31.2
V V Ti Ti Ti V V V V Ti V V, Cm, ×2, 12.80, +31.6
V Ti V V V V Ti Ti V Ti V V, Cm, ×2, 12.89, +26.5
V Ti Ti V V V V V V Ti Ti V, Cm, ×2, 12.77, +9.5
V Ti V V Ti V V Ti V Ti V V, C2/m, ×1, 12.96, +21.3
Ti V V Ti V Ti V V V V Ti V, Cm, ×2, 12.49, +35.1
V V Ti Ti V V Ti V V Ti V V, Cm, ×2, 12.70, +23.4
V V V V Ti Ti V V Ti V Ti V, Cm, ×2, 12.54, +27.0
Ti V Ti V V Ti V V V V Ti V, Cm, ×2, 12.45, +26.7
Ti V V V V Ti Ti Ti V V V V, Cm, ×2, 12.49, +32.0
V V Ti V V V V Ti V Ti Ti V, Cm, ×2, 12.90, +27.7
V V V Ti V V Ti V V Ti Ti V, Cm, ×2, 12.88, +24.1
V V V Ti V Ti V V V Ti V Ti, Cm, ×2, 12.78, +29.1
V Ti V V V Ti V V Ti V Ti V, Cm, ×2, 12.60, +27.2
V Ti V V Ti Ti V V V V V Ti, Cm, ×2, 12.91, +37.9
V V V Ti V Ti V V V V Ti Ti, C2/m, ×1, 12.83, +14.5
V Ti Ti V V V Ti Ti V V V V, C2/m, ×1, 12.70, +14.8
V Ti V V V Ti Ti V V V V Ti, Cm, ×2, 12.75, +22.8
Ti V Ti V V Ti V V V Ti V V, Cm, ×2, 12.48, +30.9
Ti V V V V Ti Ti V V V Ti V, Cm, ×2, 12.44, +27.3
V V V V Ti V V Ti V Ti Ti V, Cm, ×2, 12.92, +25.6
V V Ti V Ti V Ti V V Ti V V, C2/m, ×1, 12.75, +15.4
V Ti Ti V V V Ti V V Ti V V, Cm, ×2, 12.71, +15.5
V V V Ti Ti V V Ti V Ti V V, Cm, ×2, 12.88, +32.2
V V Ti Ti V V V V V Ti Ti V, Cm, ×2, 12.72, +19.2
V V V Ti V V Ti Ti V Ti V V, Cm, ×2, 12.87, +32.7
V Ti Ti V Ti V V V V Ti V V, Cm, ×2, 12.87, +21.4
V V V Ti V V Ti Ti V V Ti V, Cm, ×2, 12.83, +21.7
V Ti V V Ti V Ti Ti V V V V, Cm, ×2, 12.81, +20.0
V Ti Ti V Ti V V V V V Ti V, Cm, ×2, 12.85, +18.6
V V Ti V V Ti Ti V V V V Ti, Cm, ×2, 12.67, +17.3
V V Ti V Ti V Ti V V V Ti V, Cm, ×2, 12.73, +9.3
V V V Ti V Ti V Ti V Ti V V, Cm, ×2, 12.91, +19.1
V Ti Ti V V Ti V V V Ti V V, Cm, ×2, 12.86, +11.0
Ti V V V Ti V Ti V V V Ti V, Cm, ×2, 12.38, +35.5
V V Ti V V V Ti V Ti V Ti V, Cm, ×2, 12.40, +31.8
V V Ti V V V V V V Ti Ti Ti, Cm, ×2, 12.83, +35.5
V V Ti V Ti V V V Ti V Ti V, Cm, ×2, 12.46, +35.4
Ti V V V V Ti V V Ti V Ti V, C2/m, ×1, 12.52, +37.0
V V Ti V V Ti Ti V V V Ti V, C2/m, ×1, 12.75, +0.4
V V V Ti V Ti V Ti V V Ti V, Cm, ×2, 12.88, +10.0
V Ti V V Ti Ti V Ti V V V V, Cm, ×2, 12.93, +31.8
V Ti V V V Ti Ti Ti V V V V, Cm, ×2, 12.81, +13.3
Ti Ti Ti V V V V V V V Ti V, Cm, ×2, 12.40, +35.4
V V V Ti V Ti V V V Ti Ti V, Cm, ×2, 12.86, +9.0
V Ti V V V V Ti V Ti V Ti V, Cm, ×2, 12.52, +35.9
Ti V Ti V V V Ti V V V Ti V, Cm, ×2, 12.39, +30.7
V V V V Ti V V V V Ti Ti Ti, Cm, ×2, 12.85, +34.2
V V Ti V V Ti Ti Ti V V V V, Cm, ×2, 12.73, +8.5
V V Ti V Ti Ti V Ti V V V V, Cm, ×2, 12.88, +18.5
V V V V Ti Ti Ti V V V Ti V, Cm, ×2, 12.80, +2.5
V Ti Ti V V Ti V Ti V V V V, Cm, ×2, 12.87, +16.1
V Ti V V V Ti Ti V V V Ti V, Cm, ×2, 12.82, +8.9
V Ti V V Ti V Ti V V V V Ti, Cm, ×2, 12.76, +29.4
V Ti V V Ti Ti V V V V Ti V, Cm, ×2, 12.85, +22.3

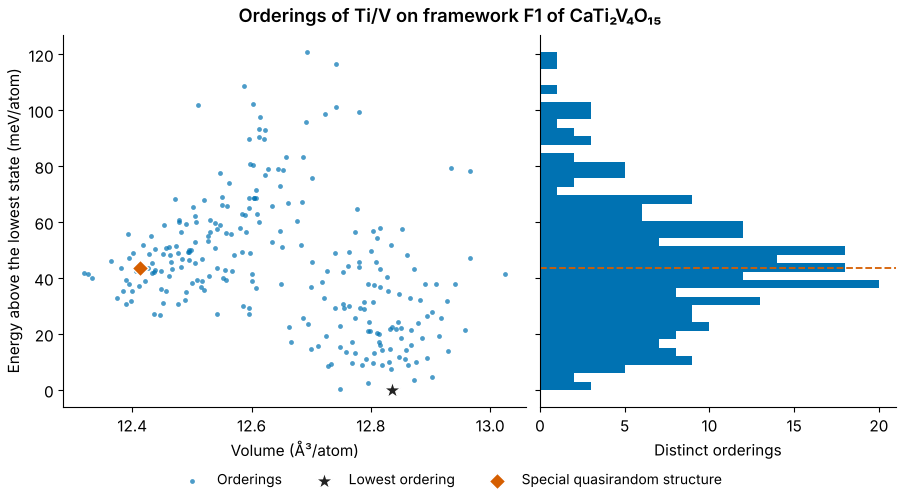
The 255 distinct orderings of Ti/V in the 44-atom cell of framework F1 lie from 0.0 to +121.0 meV/atom once relaxed. The special quasirandom structure lies at +43.6. The mean over all arrangements is +44.6.
